# Inelastic neutron scattering: Zn3Ag2As2O9, polymorph F2

The nominal charges in Zn3Ag2As2O9 are Zn +2, Ag +1, As +5 and O -2.

The phonons here are calculated in the learned interatomic potential that was used for the structure search.

A neutron that creates a phonon loses that phonon's energy, so the scattering at each momentum transfer Q maps the spectrum. For one mode of angular frequency ω and eigenvector e, the strength is |Σ b·exp(−Q·U·Q/2)·(Q·e)/√m|²·(n + 1)·ħ/(2ω). Σ runs over the primitive cell's N atoms, b is the natural element's coherent scattering length in pymatgen's table, U the atom's mean square displacement, m its mass and n the mode's occupation. The dynamical matrix is taken at Q with the atoms' positions in its phases, so e already holds the phase factor through which the atoms interfere. S(Q, E) is the sum of the strengths in an energy bin, averaged over the directions of Q, and divided by N and by the bin's width. Modes under 0.1 THz are left out.

Polymorph F2's values are those of ordering F2-1 (P2_1, 64 atoms) alone. It stands for 100% of the weight at 300 K, which is its own and that of any other orderings that weren't calculated and are assigned to it. It is periodic, so disorder among the sites isn't included.

## Polymorph F2

The phonons are the learned potential's, from a supercell of 3392 atoms. In each of 40 shells of Q, 0.25 1/Å thick, 100 vectors were drawn at random. The table gives S(Q, E) in thousandths of fm² per meV and atom, averaged over ranges of Q in 1/Å. Empty rows are skipped. Below the optical modes the scattering comes from few of the vectors, and is the least sure. Warming fills the low modes, but its thermal factor also weakens every one-phonon line, so the warm spectrum can lie under the cold one at high energies.

| Energy (meV) | 20 K, Q 0 to 2 | 20 K, Q 2 to 4 | 20 K, Q 4 to 6 | 20 K, Q 6 to 8 | 20 K, Q 8 to 10 | 300 K, Q 2 to 10 |
| --- | --- | --- | --- | --- | --- | --- |
| 0.0 to 2.6 | 1.1 | 15.7 | 36.1 | 52.4 | 97.2 | 232.7 |
| 2.6 to 5.2 | 2.4 | 27.7 | 78.2 | 125.2 | 183.4 | 313.0 |
| 5.2 to 7.8 | 2.8 | 37.5 | 98.4 | 179.8 | 257.5 | 314.7 |
| 7.8 to 10.3 | 2.6 | 28.6 | 79.4 | 142.1 | 207.1 | 211.4 |
| 10.3 to 12.9 | 2.6 | 27.2 | 71.5 | 128.6 | 183.6 | 162.8 |
| 12.9 to 15.5 | 2.8 | 25.7 | 68.1 | 125.7 | 180.6 | 135.8 |
| 15.5 to 18.1 | 2.6 | 22.5 | 59.5 | 106.2 | 153.5 | 102.2 |
| 18.1 to 20.7 | 2.6 | 21.3 | 55.3 | 100.3 | 140.0 | 85.8 |
| 20.7 to 23.3 | 2.1 | 16.1 | 43.8 | 75.0 | 107.6 | 60.0 |
| 23.3 to 25.9 | 1.7 | 12.2 | 33.0 | 57.9 | 84.5 | 43.8 |
| 25.9 to 28.4 | 0.9 | 7.0 | 18.2 | 31.2 | 47.5 | 23.4 |
| 28.4 to 31.0 | 1.6 | 11.8 | 31.3 | 54.7 | 80.3 | 38.5 |
| 31.0 to 33.6 | 1.3 | 9.1 | 24.0 | 41.7 | 59.9 | 27.3 |
| 33.6 to 36.2 | 0.5 | 3.4 | 9.1 | 16.0 | 24.1 | 10.3 |
| 36.2 to 38.8 | 0.4 | 3.4 | 9.2 | 15.0 | 22.1 | 9.4 |
| 38.8 to 41.4 | 1.2 | 8.5 | 23.3 | 38.0 | 57.2 | 23.3 |
| 41.4 to 44.0 | 1.1 | 7.7 | 21.2 | 34.7 | 53.5 | 21.6 |
| 44.0 to 46.5 | 0.9 | 6.8 | 18.3 | 29.0 | 44.8 | 16.4 |
| 46.5 to 49.1 | 0.5 | 3.7 | 10.0 | 16.9 | 24.3 | 10.2 |
| 49.1 to 51.7 | 0.4 | 2.8 | 7.9 | 13.8 | 19.8 | 7.7 |
| 51.7 to 54.3 | 1.1 | 7.3 | 19.9 | 34.3 | 51.9 | 19.6 |
| 54.3 to 56.9 | 1.0 | 6.1 | 15.8 | 27.9 | 40.8 | 15.7 |
| 56.9 to 59.5 | 1.2 | 7.0 | 17.8 | 31.2 | 48.3 | 18.0 |
| 59.5 to 62.1 | 0.8 | 4.3 | 11.3 | 19.8 | 29.8 | 11.2 |
| 62.1 to 64.6 | 0.8 | 4.2 | 11.2 | 18.6 | 28.5 | 11.2 |
| 64.6 to 67.2 | 0.7 | 3.9 | 10.4 | 17.6 | 27.9 | 10.6 |
| 67.2 to 69.8 | 0.9 | 4.0 | 10.2 | 18.1 | 28.0 | 10.5 |
| 69.8 to 72.4 | 0.1 | 0.4 | 0.7 | 1.4 | 2.5 | 0.9 |
| 72.4 to 75.0 | 0.3 | 2.0 | 5.4 | 9.4 | 15.2 | 6.1 |
| 75.0 to 77.6 | 0.3 | 1.8 | 4.7 | 8.9 | 14.2 | 5.5 |
| 77.6 to 80.2 | 0.0 | 0.1 | 0.2 | 0.5 | 0.7 | 0.3 |
| 95.7 to 98.3 | 0.2 | 1.7 | 3.8 | 7.4 | 10.6 | 3.9 |
| 98.3 to 100.8 | 0.5 | 3.8 | 8.6 | 16.0 | 22.8 | 8.5 |
| 100.8 to 103.4 | 0.6 | 4.3 | 9.7 | 18.4 | 26.2 | 9.6 |
| 103.4 to 106.0 | 0.6 | 3.3 | 7.5 | 14.4 | 21.4 | 7.6 |
| 106.0 to 108.6 | 1.2 | 5.1 | 12.0 | 23.3 | 33.4 | 11.8 |
| 108.6 to 111.2 | 0.5 | 3.0 | 6.4 | 13.4 | 18.1 | 6.5 |
| 111.2 to 113.8 | 0.4 | 2.3 | 4.9 | 10.6 | 14.4 | 5.2 |
| 113.8 to 116.4 | 0.0 | 0.2 | 0.6 | 1.1 | 1.6 | 0.6 |

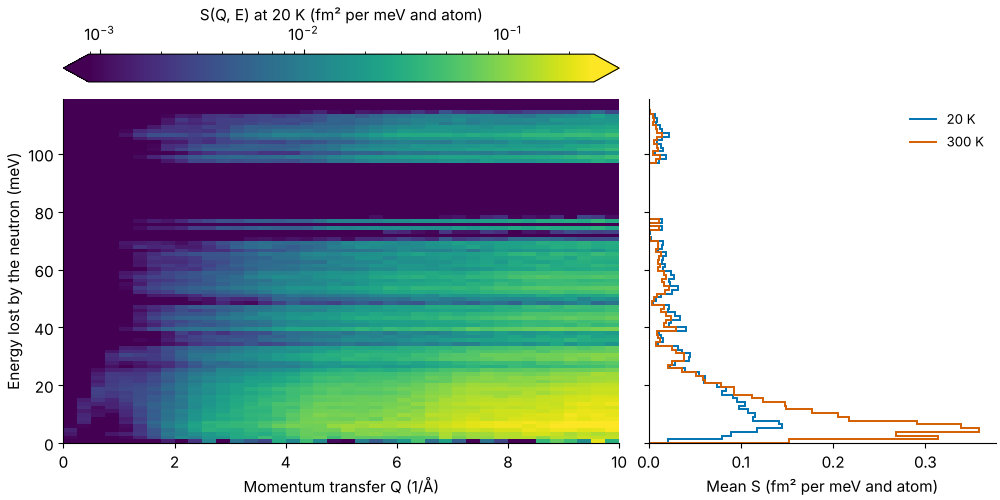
The coherent one-phonon scattering by a powder of F2 at 20 K (left, on a logarithmic scale), and its mean over Q from 2 to 10 1/Å at two temperatures (right). The speckle comes from sampling 100 vectors in each shell of Q.

These are the peaks of the mean spectrum at 20 K. A peak is a bin, 1.29 meV wide, that stands over three combined standard errors above the dip between it and any higher one. The search starts after the first bin that lies wholly above 0.1 THz, and at most the ten highest are listed.

| Energy (meV) | THz | S (fm² per meV and atom) | Standard error of S over ten batches of directions |
| --- | --- | --- | --- |
| 5.8 | 1.41 | 0.1447 | ±0.0015 |
| 13.6 | 3.28 | 0.1046 | ±0.0009 |
| 18.7 | 4.53 | 0.0838 | ±0.0008 |
| 30.4 | 7.35 | 0.0450 | ±0.0005 |
| 39.4 | 9.54 | 0.0410 | ±0.0005 |
| 43.3 | 10.47 | 0.0342 | ±0.0006 |
| 47.2 | 11.41 | 0.0227 | ±0.0005 |
| 53.7 | 12.97 | 0.0317 | ±0.0002 |
| 57.5 | 13.91 | 0.0281 | ±0.0004 |
| 106.7 | 25.79 | 0.0223 | ±0.0003 |

## Limits

As a test, six supercells were drawn from the harmonic phonons' own distribution of displacements, with zero-point motion. This is the rms force that the harmonic constants miss in them, as a share of the whole, at the first of 100, 300 and 600 K where it passes 40%. The test's supercell is smaller than the phonons', and has harmonic constants of its own. A large share need not shift an element's mean frequency much.

| T (K) | All atoms of F2 | O | Zn | As | Ag |
| --- | --- | --- | --- | --- | --- |
| 300 | 26% | 26% | 31% | 21% | 56% |

The bars cover the sampling alone. Incoherent scattering, absorption, scattering by several phonons and the modes' widths are left out, as is which Q and E an instrument can reach. For these phonons DFT's structure of F2 was relaxed afresh in the learned potential, which changed it by 1.8% in volume and up to 0.41 Å in an atom's place. The phonons are those of the result, which can differ from the search's structure too. For Ag in F2 56% of the rms force isn't harmonic at 300 K, so that element's motion is rough from there. No separate long-range electric term is added to the phonons, so the splitting of longitudinal from transverse optical modes is missing at Γ and rough near it.
